# The vibrations of SiMo3H22

The nominal charges in SiMo3H22 are Si +4, Mo +6 and H -1. These are the harmonic vibrations of its low states, in a learned interatomic potential.

## S1, at 0.0 meV/atom

Harmonic phonons, in a supercell of 156 atoms: the mean frequency is 23.65 THz and the highest 131.91 THz.
This small supercell only interpolates most wave vectors, so imaginary modes in it are weak evidence of instability. They came out at q = (0.5, 0.5, 0.5), 3.34i THz (its cell is too large to follow); q = (0.5, 0.5, 0), 3.34i THz (its cell is too large to follow); q = (0.5, 0, 0.5), 3.20i THz (its cell is too large to follow); q = (0.5, 0, 0), 3.20i THz (its cell is too large to follow).
On the mesh, 3.5% of the modes came out below 0.3i THz. Imaginary modes count as real in what follows.
The zero-point energy is 147.5 meV/atom. The vibrational free energy is 104.4 meV/atom at 300 K and -134.5 at 900 K, with entropies of 3.14 and 5.72 k per atom.

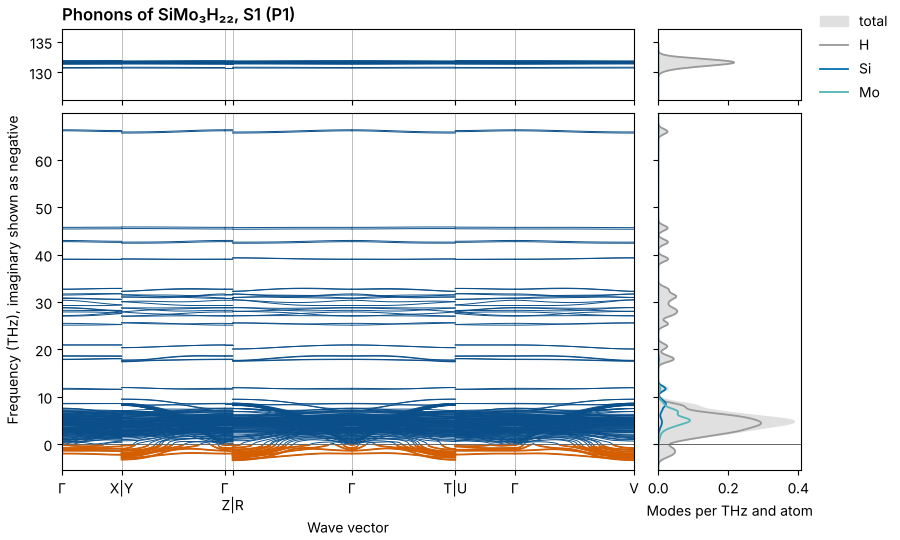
The phonon dispersion of S1, the lowest state, and its density of states by element, from finite displacements in a supercell of 832 atoms in the learned potential, with no splitting of longitudinal and transverse optical modes at Γ (the frequency axis is broken). Branches fall to 3.40i THz, but the energy rises when the atoms are moved along the softest, so that may be a roughness of the potential, and is no sound sign of an instability. The top tenth of the frequency range, which ends near 131.9 THz, is 100% H by kinetic energy.

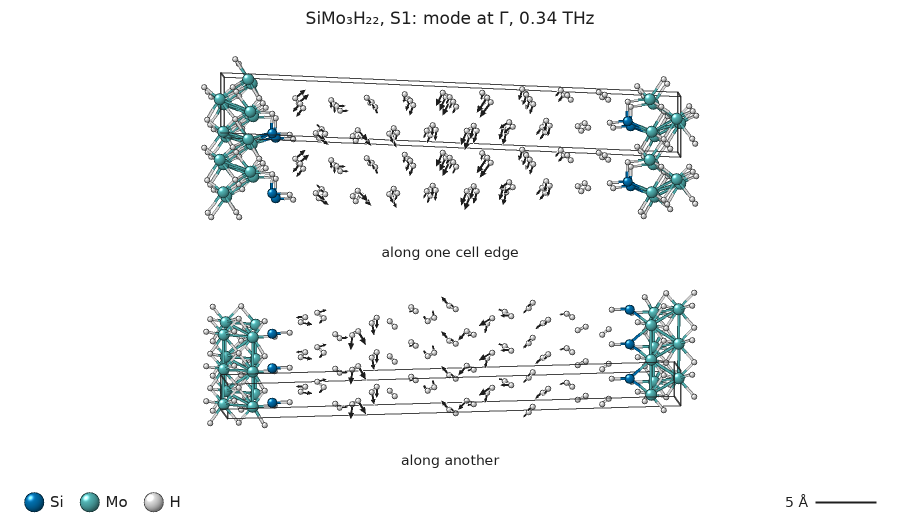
The lowest real optical mode at Γ, in S1: 0.34 THz (11 cm⁻¹). By kinetic energy it is 76% H and 22% Mo. The arrows give the atoms' displacements, much enlarged and seen along two edges of the cell. Those under 15% of the largest are left out.

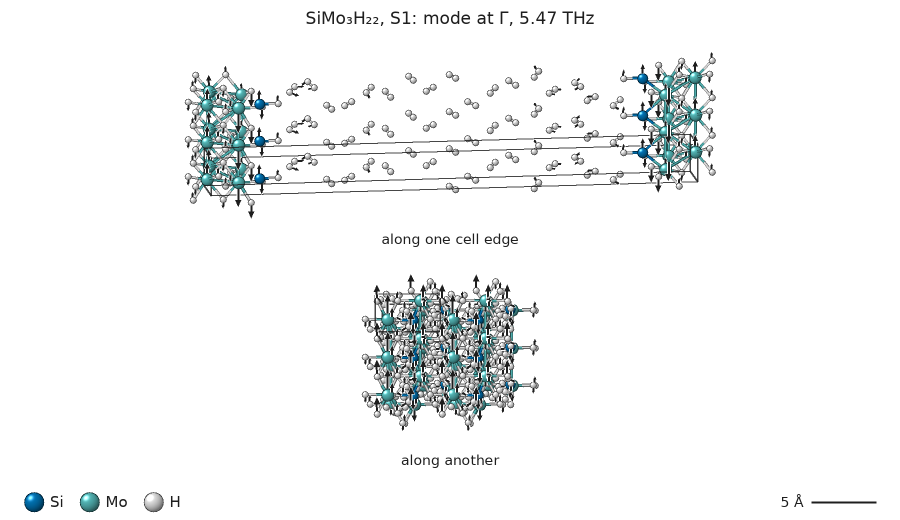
The mode at Γ in which Mo carries most of the motion, in S1: 5.47 THz (183 cm⁻¹). By kinetic energy it is 94% Mo. The arrows give the atoms' displacements, much enlarged and seen along two edges of the cell. Those under 15% of the largest are left out.

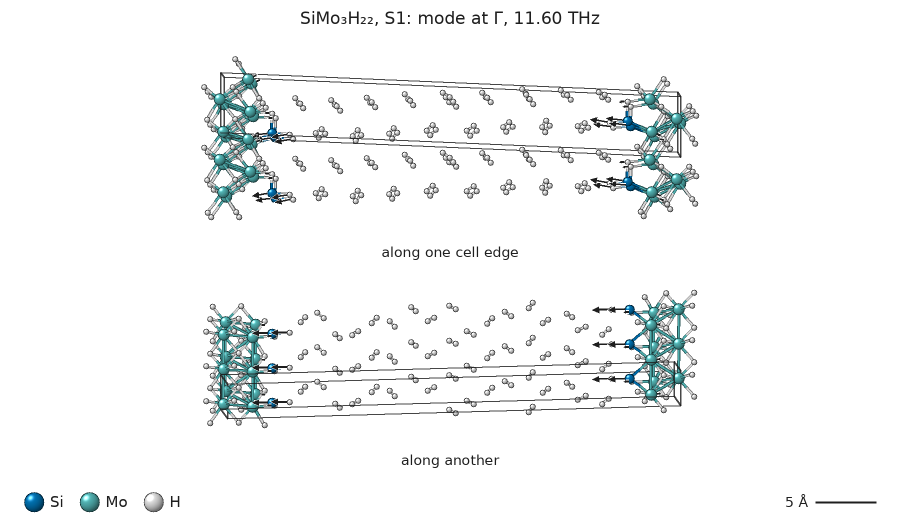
The mode at Γ in which Si carries most of the motion, in S1: 11.60 THz (387 cm⁻¹). By kinetic energy it is 72% Si and 25% Mo. The arrows give the atoms' displacements, much enlarged and seen along two edges of the cell. Those under 15% of the largest are left out.

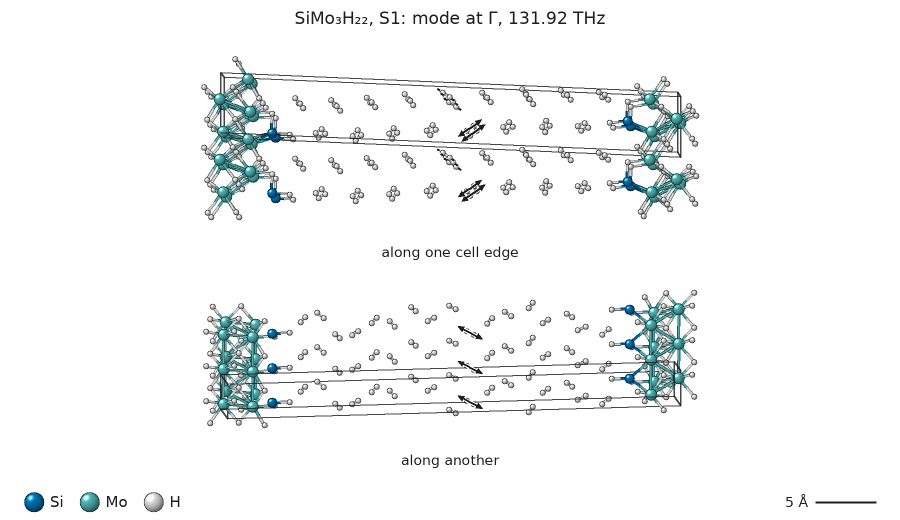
The highest mode at Γ, in S1: 131.92 THz (4400 cm⁻¹). By kinetic energy it is 100% H. The arrows give the atoms' displacements, much enlarged and seen along two edges of the cell. Those under 15% of the largest are left out.

## S2, at +0.4 meV/atom

Harmonic phonons, in a supercell of 156 atoms: the mean frequency is 23.53 THz and the highest 131.85 THz.
This small supercell only interpolates most wave vectors, so imaginary modes in it are weak evidence of instability. They came out at q = (0.5, 0, 0.5), 4.31i THz (its cell is too large to follow); q = (0.5, 0, 0), 4.31i THz (its cell is too large to follow); q = (0.5, 0.5, 0), 4.24i THz (its cell is too large to follow); q = (0.5, 0.5, 0.5), 4.24i THz (its cell is too large to follow).
On the mesh, 4.4% of the modes came out below 0.3i THz. Imaginary modes count as real in what follows.
The zero-point energy is 147.0 meV/atom. The vibrational free energy is 102.5 meV/atom at 300 K and -140.1 at 900 K, with entropies of 3.21 and 5.79 k per atom.

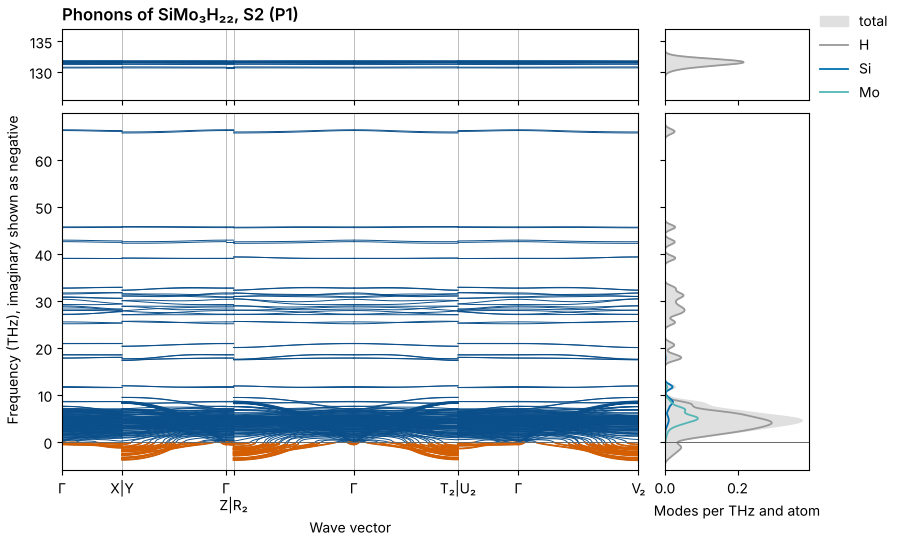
The phonon dispersion of S2, at +0.4 meV/atom, and its density of states by element, from finite displacements in a supercell of 832 atoms in the learned potential, with no splitting of longitudinal and transverse optical modes at Γ (the frequency axis is broken). Branches fall to 3.88i THz, but the energy rises when the atoms are moved along the softest, so that may be a roughness of the potential, and is no sound sign of an instability. The top tenth of the frequency range, which ends near 131.8 THz, is 100% H by kinetic energy.

## S3, at +0.6 meV/atom

Harmonic phonons, in a supercell of 156 atoms: the mean frequency is 23.66 THz and the highest 131.84 THz.
This small supercell only interpolates most wave vectors, so imaginary modes in it are weak evidence of instability. They came out at q = (0.5, 0.5, 0.5), 3.68i THz (its cell is too large to follow); q = (0.5, 0.5, 0), 3.68i THz (its cell is too large to follow); q = (0.5, 0, 0.5), 3.53i THz (its cell is too large to follow); q = (0.5, 0, 0), 3.53i THz (its cell is too large to follow).
On the mesh, 3.3% of the modes came out below 0.3i THz. Imaginary modes count as real in what follows.
The zero-point energy is 147.5 meV/atom. The vibrational free energy is 104.8 meV/atom at 300 K and -133.3 at 900 K, with entropies of 3.12 and 5.70 k per atom.

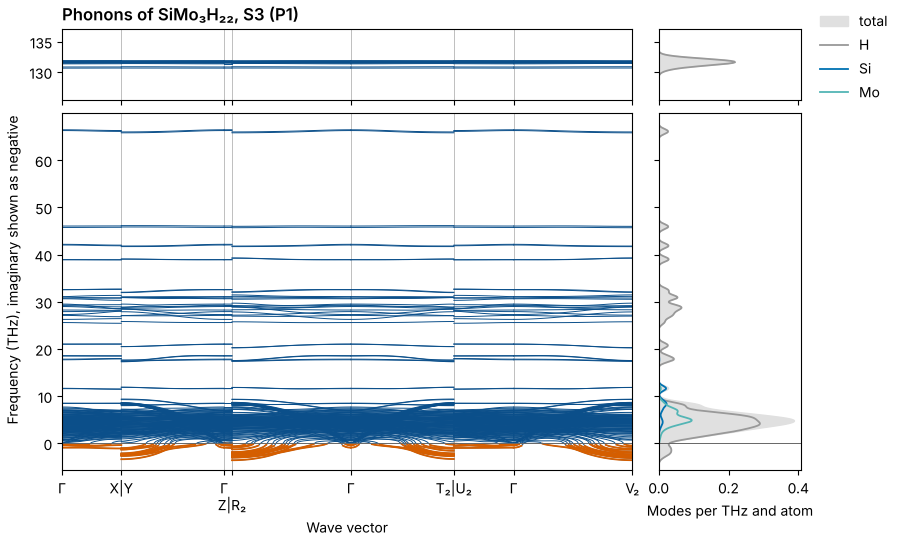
The phonon dispersion of S3, at +0.6 meV/atom, and its density of states by element, from finite displacements in a supercell of 832 atoms in the learned potential, with no splitting of longitudinal and transverse optical modes at Γ (the frequency axis is broken). Branches fall to 3.60i THz, but the energy rises when the atoms are moved along the softest, so that may be a roughness of the potential, and is no sound sign of an instability. The top tenth of the frequency range, which ends near 131.9 THz, is 100% H by kinetic energy.
